# Polymorphs under pressure: AgB3PbF12, polymorph S1

DFT here is VASP in r²SCAN+rVV10.

The nominal charges in AgB3PbF12 are Ag +1, B +3, Pb +2 and F -1.

## The polymorphs of AgB3PbF12 under pressure

Pressure favours the denser polymorph, since its free energy rises at a rate equal to its volume. All are counted from S1, which has the lowest free energy at 300 K among those calculated in DFT, though it need not have the lowest static energy. To first order, one that lies ΔF above it and differs in volume by ΔV overtakes it at P = −ΔF/ΔV, where one GPa times one Å³ is 6.2415 meV. The static energy ΔE gives a second estimate, without vibrations or the orderings' entropy.

No new runs are needed for this. A static energy is that of the polymorph's lowest state, as it was relaxed for the ranking in r²SCAN+rVV10, with no spin–orbit coupling, and a volume is the mean over its states by their shares at 300 K. The free energies are those of the polymorphs' ranking, which adds the learned potential's harmonic vibrations and the orderings' entropy to DFT's energies. A relaxation settles a volume only roughly, so a ΔV within a chosen 0.5%, here 0.063 Å³/atom, is taken to leave the crossing unresolved.

| polymorph | volume (Å³/atom) | ΔV (Å³/atom) | ΔF at 300 K (meV/atom) | static ΔE (meV/atom) | crossing at 300 K (GPa) | static crossing (GPa) |
| --- | --- | --- | --- | --- | --- | --- |
| S1 | 12.585 | 0.000 | 0.00 | 0.00 | — | — |
| F3 | 12.320 | -0.265 | +1.44 | +1.37 | 0.87 | 0.83 |
| S26 | 11.539 | -1.046 | +2.20 | -2.00 | 0.34 | already lower |
| S14 | 11.961 | -0.624 | +3.76 | +0.90 | 0.97 | 0.23 |
| S13 | 12.588 | +0.003 | +4.16 | +5.73 | unresolved | unresolved |
| S16 | 12.585 | 0.000 | +4.38 | +6.02 | unresolved | unresolved |
| S9 | 11.975 | -0.610 | +4.63 | +1.34 | 1.22 | 0.35 |
| S27 | 12.618 | +0.033 | +4.65 | +6.88 | unresolved | unresolved |
| F1 | 13.041 | +0.456 | +4.77 | +6.40 | none | none |
| S25 | 12.610 | +0.025 | +4.77 | +6.68 | unresolved | unresolved |
| F2 | 12.524 | -0.061 | +5.64 | +4.02 | unresolved | unresolved |
| S23 | 13.181 | +0.596 | +6.89 | +9.00 | none | none |
| S11 | 13.091 | +0.506 | +6.92 | +7.71 | none | none |
| S101 | 12.246 | -0.339 | +7.26 | +8.38 | 3.43 | 3.96 |
| S32 | 13.205 | +0.620 | +7.27 | +9.82 | none | none |
| S260 | 12.567 | -0.018 | +8.64 | +13.38 | unresolved | unresolved |
| S212 | 12.375 | -0.210 | +11.08 | +8.20 | above 6.2 | above 6.2 |
| S262 | 12.798 | +0.213 | +13.62 | +14.54 | none | none |
| S183 | 12.587 | +0.002 | +15.39 | +11.06 | unresolved | unresolved |

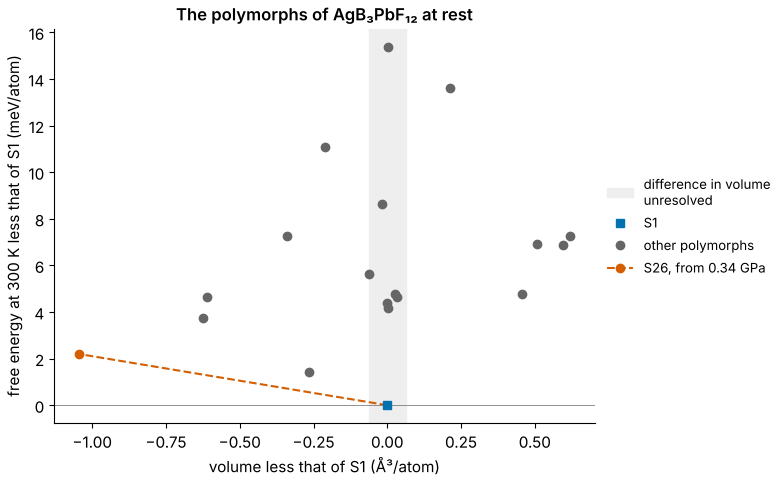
Each polymorph's free energy at 300 K against its static volume, both counted from those of S1. Pressure favours the points to the left. A dashed line leads to each polymorph that takes over, and its steepness is proportional to the pressure at which it does.

First order neglects that two polymorphs may compress differently, so it holds only at a pressure that is small beside the bulk modulus. That of S1, as Reuss's bound from its elastic tensor, is 31.0 GPa, and the order is followed to a fifth of it, 6.2 GPa. At 300 K, S26 takes over from S1 at 2.20/(1.046 × 6.2415) = 0.34 GPa. Moving their difference in volume by 0.063 either way makes that 0.32 to 0.36 GPa, and each meV per atom of error in their free energies moves it by 0.15 GPa.

### How far to trust it

The thermal terms are the learned potential's and harmonic, which is poor for a polymorph with soft modes, and nothing here measures their error. The volumes are static ones at rest, so thermal expansion is left out. Only polymorphs that were calculated in DFT are compared, so a denser one that is high at rest would be missed, and so would decomposition into other compounds.
